# Bound pairs of defects: Ta3Al5Te12N2, polymorph S1

The nominal charges in Ta3Al5Te12N2 are Ta +5, Al +3, Te -2 and N -3.

Defects of opposite charge attract, and two antisites that undo each other can sit side by side. So the cheapest neutral exchanges or pairs of vacancies were put in one cell and relaxed, the first on its chosen site and the second on the nearest site of its kind. A vacancy near its own interstitial wasn't tried. Such a pair may heal, but where it doesn't it can be much cheaper than the two apart. Such a cell is neutral, but its dipole still meets its images. That is taken away as for two point charges, of the size that the two have when apart, in the static permittivity, and half of it joins the error bar, taken at their nominal charges if those are larger.

The supercell of 88 atoms, the settings of VASP's r²SCAN+rVV10, the formation energy and the crystal's chemical potentials are those of the native point defects. There the perfect cell's energy was −2044.2849 eV, and HSE06's band edges gave E_v = 3.916 eV and a gap of 0.47 eV.

The charge corrections rest on a permittivity of 12 that was only roughly fitted to the supercells' potentials, whose error adds 0.056 q² eV to each error bar in quadrature.

## The N-on-Te antisite with the Te-on-N antisite

The two sites are 3.87 Å apart in the perfect crystal. VASP printed this energy after each step of the relaxation, in eV, and then these last iterations.

```
   1 F= -.20147581E+04 E0= -.20147581E+04  d E =-.194235E-05
   1 F= -.20294818E+04 E0= -.20294818E+04  d E =-.202948E+04
   2 F= -.20346716E+04 E0= -.20346716E+04  d E =-.203467E+04
   3 F= -.20385448E+04 E0= -.20385448E+04  d E =-.203854E+04
   4 F= -.20401222E+04 E0= -.20401222E+04  d E =-.204012E+04
   5 F= -.20409305E+04 E0= -.20409305E+04  d E =-.204093E+04
   6 F= -.20415553E+04 E0= -.20415553E+04  d E =-.204156E+04
   7 F= -.20415494E+04 E0= -.20415494E+04  d E =-.204155E+04
   8 F= -.20420381E+04 E0= -.20420381E+04  d E =-.204204E+04
   9 F= -.20421534E+04 E0= -.20421534E+04  d E =-.204215E+04
  10 F= -.20424146E+04 E0= -.20424146E+04  d E =-.204241E+04
  11 F= -.20424455E+04 E0= -.20424455E+04  d E =-.204245E+04
  12 F= -.20425797E+04 E0= -.20425797E+04  d E =-.204258E+04
  13 F= -.20426146E+04 E0= -.20426146E+04  d E =-.204261E+04
  14 F= -.20426775E+04 E0= -.20426775E+04  d E =-.204268E+04
  15 F= -.20427107E+04 E0= -.20427107E+04  d E =-.204271E+04
  16 F= -.20427361E+04 E0= -.20427361E+04  d E =-.204274E+04
  17 F= -.20427459E+04 E0= -.20427459E+04  d E =-.204275E+04
  18 F= -.20427555E+04 E0= -.20427555E+04  d E =-.204276E+04
  19 F= -.20427591E+04 E0= -.20427591E+04  d E =-.204276E+04
  20 F= -.20427617E+04 E0= -.20427617E+04  d E =-.204276E+04
   1 F= -.20427625E+04 E0= -.20427625E+04  d E =-.350137E-20

       N       E                     dE             d eps       ncg     rms          rms(c)
...
DAV:   2    -0.204279566297E+04    0.71497E-01   -0.37709E-01   568   0.136E+00    0.113E+00
DAV:   3    -0.204276483891E+04    0.30824E-01   -0.95812E-02   576   0.663E-01    0.634E-01
DAV:   4    -0.204276374280E+04    0.10961E-02   -0.80100E-02   624   0.507E-01    0.428E-01
DAV:   5    -0.204276298331E+04    0.75949E-03   -0.10215E-02   592   0.214E-01    0.330E-01
DAV:   6    -0.204276248822E+04    0.49509E-03   -0.72120E-03   608   0.148E-01    0.231E-01
DAV:   7    -0.204276253921E+04   -0.50991E-04   -0.12971E-03   480   0.841E-02
   1 F= -.20427625E+04 E0= -.20427625E+04  d E =-.350137E-20

  free  energy   TOTEN  =     -2042.76253921 eV
  energy  without entropy=    -2042.76253921  energy(sigma->0) =    -2042.76253921
```

With the other k-point the same atoms gave this.

```
   1 F= -.20429338E+04 E0= -.20429338E+04  d E =-.131495E-26
```

Among the native defects, the two relaxed states gave these values.

| State | E_defect − E_perfect (eV) | Far atoms' constant (V) | E_corr (eV) | E_f against the pure elements, at E_F = 0 (eV) |
|---|---|---|---|---|
| N-on-Te antisite at −1 | 20.144 | 0.131 | 0.252 | 0.15 |
| Te-on-N antisite at +1 | −18.485 | −0.138 | 0.259 | 2.02 |

The pair's cell lies −2042.7625 − (−2044.2849) = 1.522 eV from the perfect one, and its largest force ended at 0.068 eV/Å. The relaxation and the second sampling of k took 33 min of wall time on 16 CPU cores. Far apart the two are cheapest at charges −1 and +1, where they cost (20.144) + (0.252) + (−18.485) + (0.259) = 2.172 eV, counting each one's difference and its correction. Two such point charges attract by 0.316 eV among their images and by 0.308 eV alone, so +0.009 eV is added to the pair's cell. Their binding energy is 2.172 − (1.531) = 0.64 ± 0.09 eV, where a positive value means that they attract. The error bar covers the k-points, the corrections and the three relaxations, and leaves out strain between images and the functional. An exchange adds and removes nothing, so the pair costs 1.53 eV under any conditions.

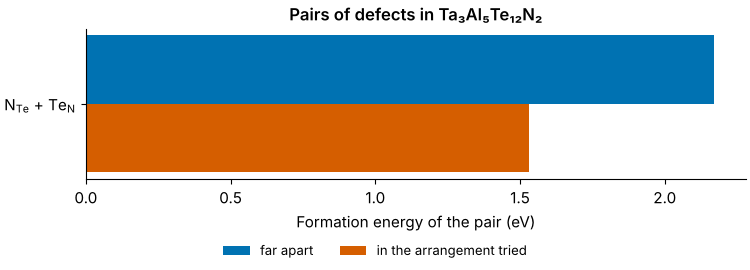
Each neutral pair's formation energy with its two defects far apart, and with the second on the nearest site of its kind to the first one's chosen site, which needn't be the closest pair in the crystal. The difference is their binding energy. A subscript is the site.

One arrangement of each pair was tried: the first defect on its chosen site, and the second on the nearest to that, which needn't be its own best. Another may bind more strongly.
